# Polymorphs under pressure: Sr6Ti3Ge2RuO18, polymorph F1

DFT here is VASP in r²SCAN+rVV10.

The nominal charges in Sr6Ti3Ge2RuO18 are Sr +2, Ti +4, Ge +4, Ru +4 and O -2.

## The polymorphs of Sr6Ti3Ge2RuO18 under pressure

Pressure favours the denser polymorph, since its free energy rises at a rate equal to its volume. All are counted from F1, which has the lowest free energy at 300 K among those calculated in DFT, though it need not have the lowest static energy. To first order, one that lies ΔF above it and differs in volume by ΔV overtakes it at P = −ΔF/ΔV, where one GPa times one Å³ is 6.2415 meV. The static energy ΔE gives a second estimate, without vibrations or the orderings' entropy.

No new runs are needed for this. A static energy is that of the polymorph's lowest state, as it was relaxed for the ranking in r²SCAN+rVV10 without a U and with spins started parallel, with no spin–orbit coupling, and a volume is the mean over its states by their shares at 300 K. The free energies are those of the polymorphs' ranking, which adds the learned potential's harmonic vibrations and the orderings' entropy to DFT's energies. A relaxation settles a volume only roughly, so a ΔV within a chosen 0.5%, here 0.058 Å³/atom, is taken to leave the crossing unresolved.

| polymorph | volume (Å³/atom) | ΔV (Å³/atom) | ΔF at 300 K (meV/atom) | static ΔE (meV/atom) | crossing at 300 K (GPa) | static crossing (GPa) |
| --- | --- | --- | --- | --- | --- | --- |
| F1 | 11.563 | 0.000 | 0.00 | 0.00 | — | — |
| S1335 | 12.221 | +0.658 | +56.62 | +57.49 | none | none |

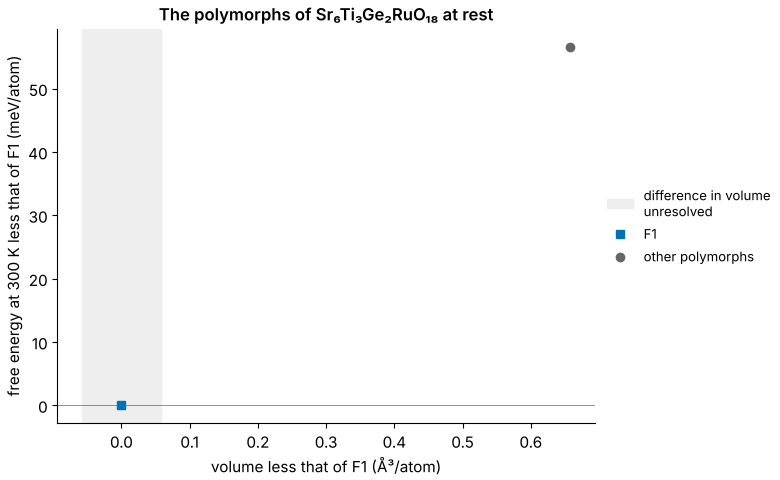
Each polymorph's free energy at 300 K against its static volume, both counted from those of F1. Pressure favours the points to the left.

First order neglects that two polymorphs may compress differently, so it holds only at a pressure that is small beside the bulk modulus. That of F1's main ordering is 193.3 GPa, and the order is followed to a fifth of it, 38.7 GPa. No polymorph that is more than 0.5% denser overtakes F1 at 300 K up to 38.7 GPa.

### How far to trust it

The thermal terms are the learned potential's and harmonic, which is poor for a polymorph with soft modes, and nothing here measures their error. The volumes are static ones at rest, so thermal expansion is left out. Only polymorphs that were calculated in DFT are compared, so a denser one that is high at rest would be missed, and so would decomposition into other compounds. The first-order comparison has no U, whose effect on that order wasn't calculated.
